# Bound pairs of defects: Cs3MgZnNiF9, polymorph F1

The nominal charges in Cs3MgZnNiF9 are Cs +1, Mg +2, Zn +2, Ni +2 and F -1.

Defects of opposite charge attract, and two antisites that undo each other can sit side by side. So the cheapest neutral exchanges or pairs of vacancies were put in one cell and relaxed, the first on its chosen site and the second on the nearest site of its kind. A vacancy near its own interstitial wasn't tried. Such a pair may heal, but where it doesn't it can be much cheaper than the two apart. Such a cell is neutral, but its dipole still meets its images. That is taken away as for two point charges, of the size that the two have when apart, in the static permittivity, and half of it joins the error bar, taken at their nominal charges if those are larger.

The supercell of 90 atoms, the settings of VASP's r²SCAN+rVV10+U, the formation energy and the crystal's chemical potentials are those of the native point defects. There the perfect cell's energy was −1008.4808 eV, and the band edges gave E_v = −0.714 eV and a gap of 5.48 eV.

## The Mg-on-Zn antisite with the Zn-on-Mg antisite

The two sites are 4.03 Å apart in the perfect crystal. VASP printed this energy after each step of the relaxation, in eV, and then these last iterations.

```
   1 F= -.10083101E+04 E0= -.10083101E+04  d E =-.228145E-40  mag=     0.0000
   1 F= -.10084505E+04 E0= -.10084505E+04  d E =-.100845E+04  mag=    -0.0000
   2 F= -.10084714E+04 E0= -.10084714E+04  d E =-.100847E+04  mag=    -0.0000
   3 F= -.10084779E+04 E0= -.10084779E+04  d E =-.100848E+04  mag=    -0.0000
   4 F= -.10084787E+04 E0= -.10084787E+04  d E =-.100848E+04  mag=    -0.0000
   5 F= -.10084789E+04 E0= -.10084789E+04  d E =-.100848E+04  mag=    -0.0000
   1 F= -.10084802E+04 E0= -.10084802E+04  d E =-.471148E-11  mag=    -0.0000
   1 F= -.10084811E+04 E0= -.10084811E+04  d E =-.262201E-14  mag=    -0.0000

       N       E                     dE             d eps       ncg     rms          rms(c)
DAV:   1    -0.100853322196E+04   -0.10085E+04   -0.22653E+00  1568   0.390E+00    0.112E+00
DAV:   2    -0.100852388048E+04    0.93415E-02   -0.19990E-01  1456   0.110E+00    0.925E-01
DAV:   3    -0.100850256692E+04    0.21314E-01   -0.14739E-02  1600   0.389E-01    0.682E-01
DAV:   4    -0.100847823012E+04    0.24337E-01   -0.98140E-02  1936   0.103E+00    0.148E-01
DAV:   5    -0.100848118703E+04   -0.29569E-02   -0.34307E-02  1472   0.383E-01    0.268E-01
DAV:   6    -0.100848108022E+04    0.10681E-03   -0.95292E-04  1312   0.783E-02
   1 F= -.10084811E+04 E0= -.10084811E+04  d E =-.262201E-14  mag=    -0.0000

  free  energy   TOTEN  =     -1008.48108022 eV
  energy  without entropy=    -1008.48108022  energy(sigma->0) =    -1008.48108022
```

With the other k-point the same atoms gave this.

```
   1 F= -.10084056E+04 E0= -.10084056E+04  d E =-.154897E-34  mag=     0.0000
```

Among the native defects, the two relaxed states gave these values.

| State | E_defect − E_perfect (eV) | Far atoms' constant (V) | E_corr (eV) | E_f against the pure elements, at E_F = 0 (eV) |
|---|---|---|---|---|
| Mg-on-Zn antisite at 0 | 0.844 | 0.000 | 0.000 | −3.69 |
| Zn-on-Mg antisite at 0 | −0.839 | 0.000 | 0.000 | 3.69 |

The pair's cell lies −1008.4811 − (−1008.4808) = 0.000 eV from the perfect one, and its largest force ended at 0.036 eV/Å. The relaxation and the second sampling of k took 24 min of wall time on 16 CPU cores. Far apart the two are cheapest at charges 0 and 0, where they cost (0.844) + (0.000) + (−0.839) + (0.000) = 0.005 eV, counting each one's difference and its correction. Their binding energy is 0.005 − (0.000) = 0.01 ± 0.01 eV, where a positive value means that they attract. The error bar covers the k-points, the corrections and the three relaxations, and leaves out strain between images and the functional. An exchange adds and removes nothing, so the pair costs 0.00 eV under any conditions.

## The Ni-on-Zn antisite with the Zn-on-Ni antisite

The two sites are 2.72 Å apart in the perfect crystal. VASP printed this energy after each step of the relaxation, in eV, and then these last iterations.

```
   1 F= -.10082157E+04 E0= -.10082157E+04  d E =-.122249E-21  mag=     0.0000
   1 F= -.10083320E+04 E0= -.10083320E+04  d E =-.100833E+04  mag=    -0.0000
   2 F= -.10083473E+04 E0= -.10083473E+04  d E =-.100835E+04  mag=    -0.0000
   3 F= -.10083520E+04 E0= -.10083520E+04  d E =-.100835E+04  mag=    -0.0000
   4 F= -.10083518E+04 E0= -.10083518E+04  d E =-.100835E+04  mag=    -0.0000
   5 F= -.10083529E+04 E0= -.10083529E+04  d E =-.100835E+04  mag=    -0.0000
   6 F= -.10083523E+04 E0= -.10083523E+04  d E =-.100835E+04  mag=    -0.0000
   7 F= -.10083531E+04 E0= -.10083531E+04  d E =-.100835E+04  mag=    -0.0000
   1 F= -.10083547E+04 E0= -.10083547E+04  d E =-.965481E-20  mag=    -0.0000
   1 F= -.10083527E+04 E0= -.10083527E+04  d E =-.838520E-22  mag=    -0.0000

       N       E                     dE             d eps       ncg     rms          rms(c)
...
DAV:   6    -0.100835587978E+04    0.80491E-03   -0.17177E-03  1536   0.120E-01    0.302E-01
DAV:   7    -0.100835357038E+04    0.23094E-02   -0.11624E-02  2056   0.462E-01    0.966E-02
DAV:   8    -0.100835364249E+04   -0.72102E-04   -0.39866E-03  1576   0.160E-01    0.150E-01
DAV:   9    -0.100835290005E+04    0.74244E-03   -0.35180E-03  1760   0.256E-01    0.525E-02
DAV:  10    -0.100835265224E+04    0.24781E-03   -0.15790E-03  1600   0.239E-01    0.791E-02
DAV:  11    -0.100835269971E+04   -0.47468E-04   -0.14915E-03  1440   0.112E-01
   1 F= -.10083527E+04 E0= -.10083527E+04  d E =-.838520E-22  mag=    -0.0000

  free  energy   TOTEN  =     -1008.35269971 eV
  energy  without entropy=    -1008.35269971  energy(sigma->0) =    -1008.35269971
```

With the other k-point the same atoms gave this.

```
   1 F= -.10082797E+04 E0= -.10082797E+04  d E =-.261318E-12  mag=     0.0000
```

Among the native defects, the two relaxed states gave these values.

| State | E_defect − E_perfect (eV) | Far atoms' constant (V) | E_corr (eV) | E_f against the pure elements, at E_F = 0 (eV) |
|---|---|---|---|---|
| Ni-on-Zn antisite at 0 | −1.622 | 0.000 | 0.000 | −0.07 |
| Zn-on-Ni antisite at 0 | 1.755 | 0.000 | 0.000 | 0.20 |

The pair's cell lies −1008.3527 − (−1008.4808) = 0.128 eV from the perfect one, and its largest force ended at 0.040 eV/Å. The relaxation and the second sampling of k took 31 min of wall time on 16 CPU cores. Far apart the two are cheapest at charges 0 and 0, where they cost (−1.622) + (0.000) + (1.755) + (0.000) = 0.133 eV, counting each one's difference and its correction. Their binding energy is 0.133 − (0.128) = 0.00 ± 0.01 eV, where a positive value means that they attract. The error bar covers the k-points, the corrections and the three relaxations, and leaves out strain between images and the functional. An exchange adds and removes nothing, so the pair costs 0.13 eV under any conditions.

## The Mg-on-Ni antisite with the Ni-on-Mg antisite

The two sites are 2.69 Å apart in the perfect crystal. VASP printed this energy after each step of the relaxation, in eV, and then these last iterations.

```
   1 F= -.10082465E+04 E0= -.10082465E+04  d E =-.588024E-12  mag=    -0.0000
   1 F= -.10083145E+04 E0= -.10083145E+04  d E =-.100831E+04  mag=    -0.0000
   2 F= -.10083335E+04 E0= -.10083335E+04  d E =-.100833E+04  mag=    -0.0000
   3 F= -.10083359E+04 E0= -.10083359E+04  d E =-.100834E+04  mag=    -0.0000
   4 F= -.10083361E+04 E0= -.10083361E+04  d E =-.100834E+04  mag=    -0.0000
   5 F= -.10083358E+04 E0= -.10083358E+04  d E =-.100834E+04  mag=    -0.0000
   1 F= -.10083380E+04 E0= -.10083380E+04  d E =-.981729E-39  mag=    -0.0000

       N       E                     dE             d eps       ncg     rms          rms(c)
DAV:   1    -0.100840636235E+04   -0.10084E+04   -0.35321E+00  1520   0.484E+00    0.133E+00
DAV:   2    -0.100839534163E+04    0.11021E-01   -0.27480E-01  1504   0.137E+00    0.110E+00
DAV:   3    -0.100836757150E+04    0.27770E-01   -0.16007E-02  1584   0.405E-01    0.813E-01
DAV:   4    -0.100833413146E+04    0.33440E-01   -0.11283E-01  1800   0.111E+00    0.136E-01
DAV:   5    -0.100833811910E+04   -0.39876E-02   -0.44031E-02  1472   0.443E-01    0.252E-01
DAV:   6    -0.100833796374E+04    0.15536E-03   -0.12079E-03  1360   0.906E-02
   1 F= -.10083380E+04 E0= -.10083380E+04  d E =-.981729E-39  mag=    -0.0000

  free  energy   TOTEN  =     -1008.33796374 eV
  energy  without entropy=    -1008.33796374  energy(sigma->0) =    -1008.33796374
```

With the other k-point the same atoms gave this.

```
   1 F= -.10082626E+04 E0= -.10082626E+04  d E =-.343722E-12  mag=     0.0000
```

Among the native defects, the two relaxed states gave these values.

| State | E_defect − E_perfect (eV) | Far atoms' constant (V) | E_corr (eV) | E_f against the pure elements, at E_F = 0 (eV) |
|---|---|---|---|---|
| Mg-on-Ni antisite at 0 | 2.628 | 0.000 | 0.000 | −3.46 |
| Ni-on-Mg antisite at 0 | −2.467 | 0.000 | 0.000 | 3.62 |

The pair's cell lies −1008.3380 − (−1008.4808) = 0.143 eV from the perfect one, and its largest force ended at 0.041 eV/Å. The relaxation and the second sampling of k took 16 min of wall time on 16 CPU cores. Far apart the two are cheapest at charges 0 and 0, where they cost (2.628) + (0.000) + (−2.467) + (0.000) = 0.161 eV, counting each one's difference and its correction. Their binding energy is 0.161 − (0.143) = 0.02 ± 0.01 eV, where a positive value means that they attract. The error bar covers the k-points, the corrections and the three relaxations, and leaves out strain between images and the functional. An exchange adds and removes nothing, so the pair costs 0.14 eV under any conditions.

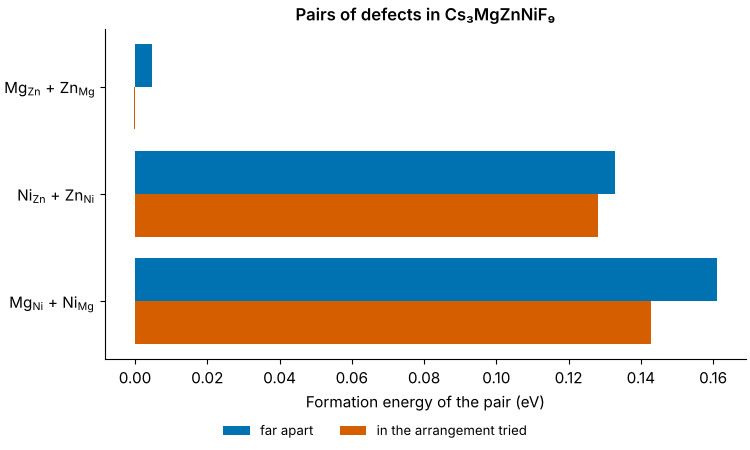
Each neutral pair's formation energy with its two defects far apart, and with the second on the nearest site of its kind to the first one's chosen site, which needn't be the closest pair in the crystal. The difference is their binding energy. A subscript is the site.

One arrangement of each pair was tried: the first defect on its chosen site, and the second on the nearest to that, which needn't be its own best. Another may bind more strongly.
